# The electronic structure of Cs5NaSb2O8, state by state (part 1 of 2)

The nominal charges in Cs5NaSb2O8 are Cs +1, Na +1, Sb +5 and O -2. A search with a learned interatomic potential found its low states, of which a few were chosen to stand for the rest. The states were relaxed in DFT (VASP 6.6.1, r²SCAN+rVV10, PAW, a cutoff of 600 eV, no spin-orbit coupling and no U), keeping their symmetry. They were picked by the potential's energies, as the lowest states of the close polymorphs and of some unlike ones, with samples of the orderings, so some low states are left out. The relaxations used a coarser k-mesh than the final energies and bands. A structure is given by its space group, its conventional cell in Å and degrees, and one atom of each site, with its Wyckoff position and fractional coordinates. Wave vectors and meshes refer to the primitive cell that was calculated, which isn't always the one printed. An atom's neighbours are those within 1.2 times the distance of its nearest, with each distance scaled by the two atoms' covalent radii, and any within the sum of those radii.

F1-1, one ordering of polymorph F1, has 32 atoms in the cell that was calculated.
Its relaxation, from the learned potential's structure, with the volume in Å³/atom, the pressure in GPa, the largest force in eV/Å and the energy in meV/atom above the last step's:
22.280 +0.78 0.367 +1.19
22.728 +0.11 0.363 +1.80
22.348 +0.06 0.032 0.00
Relaxed:
P-1; a 8.752, b 8.769, c 9.320, α 91.2, β 90.1, γ 90.1
Cs 2i 0.700 0.202 0.989
Cs 2i 0.701 0.798 0.508
Cs 2i 0.007 0.501 0.750
Cs 2i 0.997 0.001 0.250
Cs 2i 0.510 0.500 0.250
Na 2i 0.486 0.998 0.749
Sb 2i 0.758 0.257 0.499
Sb 2i 0.758 0.743 0.001
O 2i 0.275 0.470 0.013
O 2i 0.275 0.531 0.485
O 2i 0.320 0.182 0.823
O 2i 0.660 0.843 0.848
O 2i 0.316 0.815 0.680
O 2i 0.657 0.155 0.648
O 2i 0.971 0.775 0.994
O 2i 0.970 0.225 0.509
Cs has 5 to 9 O at 2.89–3.92 Å (uncounted ones from 3.48); Na has 4 O at 2.25–2.27 Å; Sb has 4 O at 1.89 Å.
By those neighbours, the Cs polyhedra share corners, edges and faces with one another and form a three-dimensional network; no two Na share an anion; no two Sb share an anion. All the bonds between cations and anions together form a three-dimensional network.

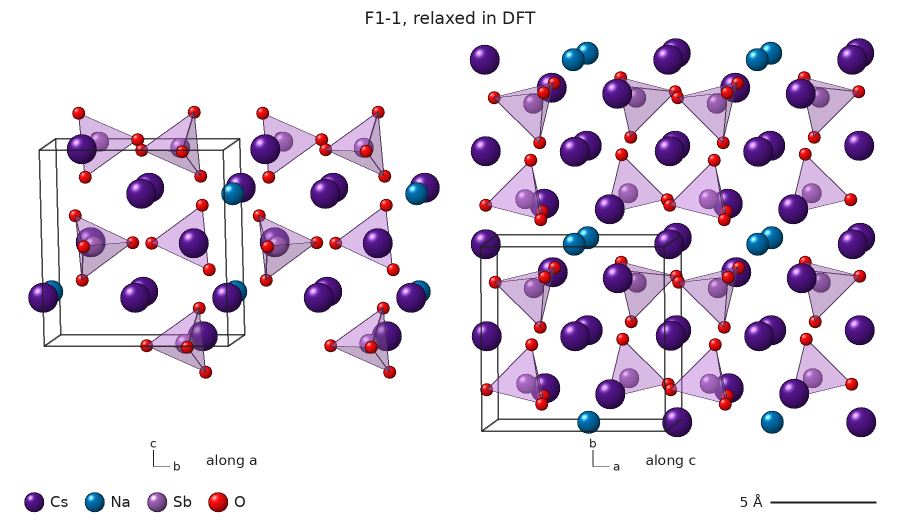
F1-1, relaxed in DFT, seen along a (left) and along c (right), with its conventional cell outlined. Polyhedra are drawn round Sb, and the bonds of Cs and Na are left out.

Volume 22.35 Å³/atom. Energy +0.1 meV/atom above DFT's lowest, where the learned potential had 0.0 above its own lowest of these.
On the final k-mesh, 3×3×3, the largest force is 0.032 eV/Å.
The gap is 3.54 eV, and direct.
The valence top lies at Γ, and is 91% O p and 6% Cs p. Its inverse masses along x, y and z are 0.23, 0.24 and 0.44 per electron mass.
The conduction bottom lies at Γ, and is 33% O p, 27% Cs s, 16% Sb s, 13% O s and 8% Sb f. Its inverse masses along x, y and z are 2.25, 2.25 and 2.17 per electron mass.
The relaxation and the bands in r²SCAN+rVV10 took 27.03 CPU core-hours.
In our DFT code, on that code's own k-mesh, r²SCAN without rVV10 gives a gap of 3.60 eV and the hybrid with 34.3% exact exchange 6.57 eV. That share is 1/ε∞, with ε∞ = 2.92 from r²SCAN's linear response for F1-4. Adding the shift gives 6.50 eV.
The bands nearest the valence top, in eV from it:
Γ: -0.22 -0.20 -0.19 -0.18 -0.18 -0.14 -0.14 0.00 3.54 4.52 4.54 4.54 5.48 5.58 6.17 6.21
X: -0.27 -0.25 -0.24 -0.22 -0.19 -0.15 -0.11 -0.07 4.21 4.31 4.64 4.73 5.80 5.89 5.95 6.22
Y: -0.27 -0.26 -0.22 -0.21 -0.18 -0.14 -0.12 -0.07 4.21 4.30 4.65 4.74 5.82 5.93 5.93 6.20
Z: -0.27 -0.27 -0.23 -0.22 -0.22 -0.21 -0.13 -0.13 4.20 4.20 4.62 4.62 5.63 5.64 5.84 5.84
R_2: -0.34 -0.34 -0.28 -0.28 -0.18 -0.18 -0.05 -0.05 4.78 4.78 4.85 4.85 5.87 5.88 6.27 6.27
T_2: -0.32 -0.31 -0.25 -0.25 -0.16 -0.15 -0.13 -0.12 4.56 4.56 4.63 4.63 5.96 5.96 6.04 6.04
U_2: -0.31 -0.30 -0.26 -0.26 -0.15 -0.15 -0.12 -0.12 4.56 4.56 4.62 4.62 5.95 5.95 6.03 6.04
V_2: -0.33 -0.32 -0.26 -0.26 -0.24 -0.18 -0.15 -0.06 4.56 4.69 4.69 4.71 5.75 6.14 6.23 6.25
0.2 of the way from Γ to X: -0.23 -0.21 -0.20 -0.19 -0.18 -0.14 -0.14 -0.01 3.58 4.52 4.53 4.57 5.51 5.61 6.13 6.21
0.4 of the way from Γ to X: -0.24 -0.23 -0.21 -0.20 -0.18 -0.15 -0.13 -0.02 3.70 4.52 4.54 4.62 5.58 5.68 6.05 6.21
0.6 of the way from Γ to X: -0.25 -0.24 -0.23 -0.22 -0.17 -0.17 -0.12 -0.04 3.88 4.48 4.58 4.67 5.69 5.78 5.96 6.22
0.8 of the way from Γ to X: -0.26 -0.24 -0.24 -0.22 -0.18 -0.16 -0.11 -0.06 4.07 4.41 4.62 4.71 5.78 5.88 5.91 6.22
0.2 of the way from Y to Γ: -0.26 -0.26 -0.22 -0.21 -0.18 -0.15 -0.12 -0.06 4.07 4.39 4.63 4.73 5.79 5.88 5.93 6.23
0.4 of the way from Y to Γ: -0.24 -0.24 -0.22 -0.21 -0.17 -0.16 -0.12 -0.04 3.88 4.47 4.59 4.68 5.69 5.77 5.99 6.22
0.6 of the way from Y to Γ: -0.22 -0.22 -0.21 -0.20 -0.18 -0.15 -0.13 -0.02 3.70 4.50 4.55 4.63 5.58 5.67 6.09 6.19
0.8 of the way from Y to Γ: -0.23 -0.20 -0.20 -0.19 -0.19 -0.14 -0.14 0.00 3.58 4.52 4.53 4.58 5.51 5.61 6.17 6.17
0.2 of the way from Γ to Z: -0.23 -0.20 -0.20 -0.19 -0.18 -0.15 -0.14 -0.01 3.58 4.52 4.54 4.55 5.49 5.59 6.14 6.18
0.4 of the way from Γ to Z: -0.25 -0.21 -0.21 -0.21 -0.19 -0.18 -0.15 -0.03 3.68 4.51 4.56 4.57 5.51 5.60 6.07 6.08
0.6 of the way from Γ to Z: -0.26 -0.24 -0.22 -0.21 -0.21 -0.19 -0.15 -0.06 3.84 4.46 4.59 4.59 5.53 5.66 5.91 6.01
0.8 of the way from Γ to Z: -0.27 -0.26 -0.23 -0.22 -0.22 -0.20 -0.15 -0.10 4.02 4.35 4.61 4.62 5.57 5.74 5.75 5.94
0.2 of the way from R_2 to Γ: -0.33 -0.31 -0.30 -0.27 -0.18 -0.18 -0.07 -0.05 4.67 4.76 4.78 4.80 5.83 5.95 6.25 6.26
0.4 of the way from R_2 to Γ: -0.31 -0.29 -0.27 -0.27 -0.19 -0.17 -0.10 -0.06 4.36 4.65 4.71 4.72 5.79 5.96 6.04 6.24
0.6 of the way from R_2 to Γ: -0.27 -0.27 -0.25 -0.23 -0.18 -0.15 -0.14 -0.05 3.97 4.56 4.62 4.65 5.73 5.75 5.99 6.19
0.8 of the way from R_2 to Γ: -0.24 -0.22 -0.21 -0.20 -0.18 -0.16 -0.13 -0.02 3.66 4.52 4.55 4.59 5.55 5.63 6.10 6.18
0.2 of the way from Γ to T_2: -0.23 -0.20 -0.20 -0.20 -0.19 -0.15 -0.14 -0.01 3.62 4.52 4.54 4.58 5.52 5.61 6.14 6.15
0.4 of the way from Γ to T_2: -0.25 -0.23 -0.22 -0.21 -0.19 -0.17 -0.14 -0.04 3.83 4.53 4.57 4.63 5.62 5.69 6.05 6.09
0.6 of the way from Γ to T_2: -0.27 -0.26 -0.24 -0.24 -0.18 -0.17 -0.15 -0.07 4.12 4.55 4.60 4.67 5.75 5.82 6.02 6.04
0.8 of the way from Γ to T_2: -0.30 -0.29 -0.25 -0.25 -0.16 -0.16 -0.14 -0.11 4.39 4.57 4.62 4.68 5.86 5.95 6.03 6.06
0.2 of the way from U_2 to Γ: -0.31 -0.28 -0.26 -0.25 -0.17 -0.15 -0.12 -0.11 4.39 4.58 4.59 4.67 5.86 5.95 6.00 6.02
0.4 of the way from U_2 to Γ: -0.29 -0.26 -0.25 -0.24 -0.18 -0.17 -0.12 -0.08 4.12 4.57 4.58 4.66 5.75 5.81 5.97 6.04
0.6 of the way from U_2 to Γ: -0.26 -0.24 -0.22 -0.21 -0.19 -0.17 -0.13 -0.04 3.83 4.54 4.55 4.62 5.64 5.67 6.01 6.11
0.8 of the way from U_2 to Γ: -0.24 -0.21 -0.20 -0.19 -0.19 -0.15 -0.13 -0.01 3.62 4.52 4.54 4.57 5.53 5.60 6.11 6.19
0.2 of the way from Γ to V_2: -0.23 -0.21 -0.20 -0.20 -0.17 -0.15 -0.14 -0.01 3.62 4.52 4.54 4.59 5.54 5.63 6.12 6.20
0.4 of the way from Γ to V_2: -0.26 -0.25 -0.23 -0.22 -0.17 -0.15 -0.13 -0.04 3.85 4.53 4.58 4.66 5.68 5.76 5.98 6.24
0.6 of the way from Γ to V_2: -0.28 -0.27 -0.26 -0.24 -0.20 -0.15 -0.11 -0.07 4.16 4.57 4.63 4.73 5.84 5.91 5.96 6.28
0.8 of the way from Γ to V_2: -0.31 -0.30 -0.26 -0.25 -0.23 -0.17 -0.13 -0.07 4.44 4.62 4.67 4.76 5.77 6.07 6.17 6.28
The density of states per eV and atom, smeared by 0.1 eV, against the energy in eV from the valence top. An orbital's share counts only what lies in the atoms' spheres. Energies with no states are left out. Columns: total, O s, O p, Sb s, Sb p, Sb d, Cs p, Cs d.
-7.6: 0.01 0.00 0.00 0.00 0.00 0.00 0.01 0.00
-7.4: 0.50 0.01 0.03 0.02 0.00 0.00 0.34 0.00
-7.2: 1.44 0.01 0.06 0.04 0.00 0.00 1.03 0.00
-7.0: 1.61 0.01 0.05 0.03 0.00 0.00 1.23 0.00
-6.8: 1.21 0.01 0.03 0.01 0.00 0.00 0.98 0.00
-6.6: 0.92 0.00 0.01 0.00 0.00 0.00 0.77 0.00
-6.4: 1.36 0.01 0.03 0.02 0.00 0.00 1.10 0.00
-6.2: 1.50 0.02 0.04 0.03 0.00 0.00 1.23 0.00
-6.0: 1.19 0.04 0.08 0.09 0.00 0.00 0.82 0.00
-5.8: 0.79 0.08 0.13 0.16 0.00 0.00 0.30 0.00
-5.6: 0.09 0.01 0.02 0.02 0.00 0.00 0.03 0.00
-3.2: 0.08 0.00 0.04 0.00 0.01 0.00 0.00 0.00
-3.0: 0.51 0.01 0.26 0.00 0.09 0.00 0.01 0.00
-2.8: 1.42 0.03 0.73 0.00 0.26 0.00 0.05 0.01
-2.6: 1.48 0.04 0.76 0.00 0.27 0.00 0.08 0.01
-2.4: 0.26 0.01 0.14 0.00 0.05 0.00 0.02 0.00
-1.2: 0.12 0.00 0.07 0.00 0.00 0.00 0.00 0.00
-1.0: 1.06 0.00 0.66 0.00 0.00 0.04 0.02 0.01
-0.8: 1.92 0.00 1.22 0.00 0.00 0.08 0.05 0.01
-0.6: 1.78 0.00 1.18 0.00 0.00 0.07 0.05 0.01
-0.4: 2.67 0.00 1.81 0.00 0.00 0.07 0.07 0.02
-0.2: 1.96 0.00 1.36 0.00 0.00 0.02 0.05 0.01
0.0: 0.47 0.00 0.33 0.00 0.00 0.00 0.01 0.00
0.2: 0.01 0.00 0.01 0.00 0.00 0.00 0.00 0.00
3.6: 0.01 0.00 0.00 0.00 0.00 0.00 0.00 0.00
3.8: 0.03 0.00 0.01 0.00 0.00 0.00 0.00 0.00
4.0: 0.05 0.00 0.01 0.01 0.00 0.00 0.00 0.00
4.2: 0.11 0.01 0.03 0.01 0.00 0.00 0.00 0.00
4.4: 0.19 0.01 0.06 0.02 0.00 0.00 0.01 0.01
4.6: 0.56 0.03 0.19 0.08 0.00 0.00 0.02 0.02
4.8: 0.29 0.02 0.10 0.04 0.00 0.00 0.01 0.01
5.0: 0.01 0.00 0.00 0.00 0.00 0.00 0.00 0.00
5.4: 0.02 0.00 0.00 0.00 0.00 0.00 0.00 0.00
5.6: 0.10 0.00 0.01 0.00 0.00 0.00 0.00 0.02
5.8: 0.38 0.00 0.03 0.00 0.01 0.01 0.00 0.10
6.0: 0.56 0.01 0.05 0.00 0.01 0.01 0.01 0.13
6.2: 0.54 0.01 0.05 0.00 0.01 0.01 0.01 0.12
6.4: 0.41 0.00 0.04 0.00 0.01 0.00 0.01 0.10
6.6: 0.57 0.01 0.04 0.00 0.02 0.01 0.01 0.14
6.8: 0.69 0.01 0.06 0.01 0.02 0.01 0.02 0.15
7.0: 0.89 0.02 0.08 0.01 0.03 0.01 0.02 0.20
7.2: 0.91 0.02 0.08 0.01 0.03 0.01 0.02 0.22
7.4: 0.87 0.01 0.08 0.01 0.03 0.01 0.03 0.22
7.6: 0.69 0.01 0.06 0.00 0.02 0.01 0.02 0.18
7.8: 0.67 0.01 0.07 0.01 0.03 0.01 0.03 0.15
8.0: 0.68 0.01 0.07 0.01 0.03 0.01 0.03 0.15
8.2: 0.49 0.00 0.05 0.01 0.02 0.01 0.01 0.12
8.4: 0.58 0.01 0.06 0.01 0.03 0.01 0.01 0.16
8.6: 0.67 0.01 0.06 0.01 0.03 0.01 0.02 0.19
8.8: 0.78 0.01 0.07 0.01 0.03 0.01 0.02 0.24
9.0: 0.71 0.00 0.06 0.01 0.02 0.01 0.02 0.22
9.2: 0.91 0.01 0.08 0.01 0.03 0.01 0.03 0.28
9.4: 0.75 0.00 0.06 0.01 0.03 0.01 0.02 0.24
9.6: 0.73 0.00 0.06 0.01 0.03 0.01 0.02 0.24
9.8: 0.86 0.01 0.08 0.01 0.03 0.01 0.02 0.29
10.0: 0.60 0.00 0.05 0.00 0.03 0.01 0.01 0.20
10.2: 0.89 0.01 0.08 0.00 0.05 0.01 0.02 0.30
10.4: 0.94 0.01 0.08 0.00 0.05 0.01 0.02 0.33
10.6: 0.71 0.00 0.05 0.00 0.04 0.01 0.02 0.24
10.8: 0.67 0.00 0.05 0.00 0.04 0.01 0.02 0.24
11.0: 0.70 0.00 0.05 0.00 0.05 0.01 0.01 0.26
11.2: 0.80 0.00 0.06 0.00 0.06 0.02 0.02 0.28
11.4: 0.67 0.00 0.05 0.00 0.05 0.01 0.02 0.23
11.6: 0.56 0.00 0.03 0.00 0.04 0.01 0.02 0.17
11.8: 0.58 0.00 0.03 0.00 0.05 0.01 0.03 0.12
12.0: 0.41 0.00 0.02 0.00 0.03 0.01 0.02 0.09

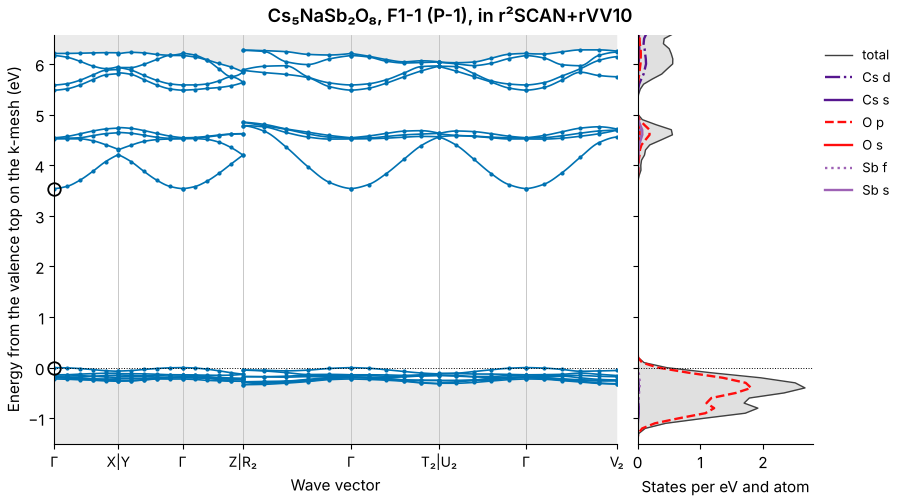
Bands and density of states of F1-1, in its cell of 32 atoms. The gap is 3.54 eV and direct. The valence top lies at Γ with most weight on O p, and the conduction bottom at Γ with most on O p. Dots are calculated levels and lines join them in order of energy; only 16 bands round the valence top were kept, and any others lie in the grey areas. Rings mark the band edges.

F1-2, one ordering of polymorph F1, has 32 atoms in the cell that was calculated.
Its relaxation, from the learned potential's structure, with the volume in Å³/atom, the pressure in GPa, the largest force in eV/Å and the energy in meV/atom above the last step's:
22.279 +0.80 0.433 +1.30
22.728 +0.15 0.429 +1.91
22.340 +0.07 0.041 +0.05
22.343 -0.01 0.024 0.00
Relaxed:
P-1; a 8.748, b 8.754, c 9.338, α 90.9, β 90.7, γ 90.3
Cs 2i 0.492 0.502 0.250
Cs 2i 0.006 0.505 0.252
Cs 2i 0.701 0.798 0.002
Cs 2i 0.700 0.200 0.487
Cs 2i 0.002 0.994 0.250
Na 2i 0.511 0.009 0.752
Sb 2i 0.242 0.742 0.001
Sb 2i 0.243 0.257 0.500
O 2i 0.971 0.775 0.503
O 2i 0.653 0.152 0.143
O 2i 0.312 0.812 0.183
O 2i 0.669 0.835 0.338
O 2i 0.725 0.470 0.015
O 2i 0.330 0.173 0.332
O 2i 0.970 0.225 0.014
O 2i 0.725 0.529 0.493
Cs has 4 to 9 O at 2.88–3.85 Å (uncounted ones from 3.48); Na has 4 O at 2.25–2.27 Å; Sb has 4 O at 1.89 Å.
By those neighbours, the Cs polyhedra share corners, edges and faces with one another and form a three-dimensional network; no two Na share an anion; no two Sb share an anion. All the bonds between cations and anions together form a three-dimensional network.

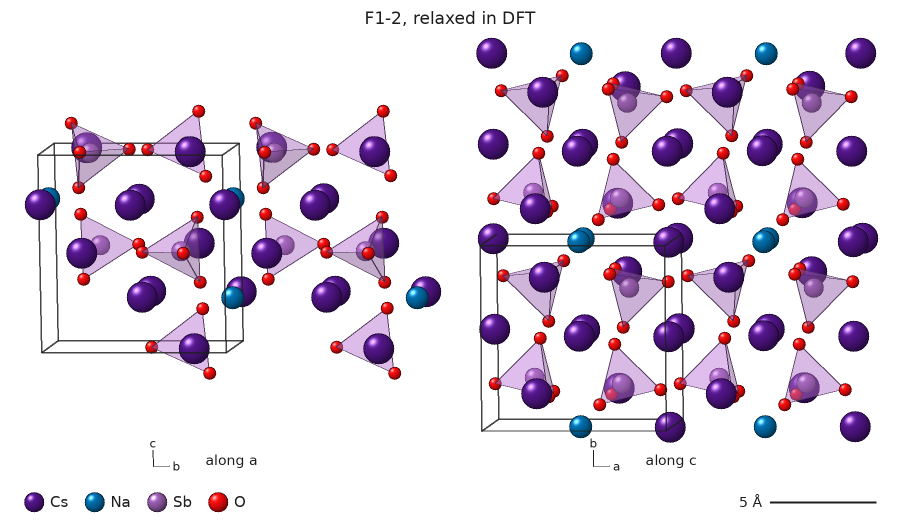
F1-2, relaxed in DFT, seen along a (left) and along c (right), with its conventional cell outlined. Polyhedra are drawn round Sb, and the bonds of Cs and Na are left out.

Volume 22.34 Å³/atom. Energy 0.0 meV/atom above DFT's lowest, where the learned potential had 0.0 above its own lowest of these.
On the final k-mesh, 3×3×3, the largest force is 0.025 eV/Å.
The gap is 3.53 eV, and direct to within 0.005 eV.
The valence top lies at Γ, and is 91% O p and 6% Cs p. Its inverse masses along x, y and z are 0.22, 0.22 and 0.44 per electron mass.
The conduction bottom lies at Γ, and is 33% O p, 27% Cs s, 16% Sb s, 13% O s and 8% Sb f. Its inverse masses along x, y and z are 2.24, 2.25 and 2.16 per electron mass.
The relaxation and the bands in r²SCAN+rVV10 took 44.23 CPU core-hours.
In our DFT code, on that code's own k-mesh, r²SCAN without rVV10 gives a gap of 3.60 eV and the hybrid with 34.3% exact exchange 6.56 eV. That share is 1/ε∞, with ε∞ = 2.92 from r²SCAN's linear response for F1-4. Adding the shift gives 6.50 eV.
The bands nearest the valence top, in eV from it:
Γ: -0.18 -0.14 -0.14 0.00 3.54 4.52 4.52 4.53
X: -0.19 -0.15 -0.11 -0.07 4.20 4.30 4.63 4.73
Y: -0.18 -0.14 -0.11 -0.07 4.20 4.30 4.63 4.73
Z: -0.21 -0.21 -0.13 -0.12 4.19 4.19 4.61 4.62
R_2: -0.18 -0.17 -0.05 -0.04 4.76 4.78 4.84 4.84
T_2: -0.16 -0.15 -0.12 -0.11 4.55 4.56 4.61 4.62
U_2: -0.15 -0.15 -0.12 -0.11 4.54 4.56 4.61 4.62
V_2: -0.24 -0.18 -0.15 -0.05 4.55 4.68 4.69 4.71
0.5 of the way from Γ to X: -0.18 -0.16 -0.12 -0.03 3.78 4.49 4.56 4.64
0.5 of the way from Y to Γ: -0.18 -0.16 -0.12 -0.03 3.78 4.49 4.56 4.64
0.5 of the way from Γ to Z: -0.20 -0.18 -0.15 -0.04 3.75 4.48 4.56 4.57
0.5 of the way from R_2 to Γ: -0.18 -0.15 -0.12 -0.06 4.16 4.59 4.65 4.67
0.5 of the way from Γ to T_2: -0.19 -0.17 -0.13 -0.06 3.97 4.54 4.57 4.64
0.5 of the way from U_2 to Γ: -0.19 -0.17 -0.13 -0.06 3.97 4.54 4.56 4.64
0.5 of the way from Γ to V_2: -0.18 -0.14 -0.12 -0.05 4.00 4.54 4.60 4.69
The density of states per eV and atom, smeared by 0.1 eV, against the energy in eV from the valence top. An orbital's share counts only what lies in the atoms' spheres. Energies with no states are left out. Columns: total, O s, O p, Sb s, Sb p, Sb d, Cs p, Cs d.
-7.6: 0.01 0.00 0.00 0.00 0.00 0.00 0.01 0.00
-7.4: 0.48 0.01 0.02 0.02 0.00 0.00 0.33 0.00
-7.2: 1.44 0.01 0.06 0.04 0.00 0.00 1.03 0.00
-7.0: 1.62 0.01 0.05 0.03 0.00 0.00 1.23 0.00
-6.8: 1.23 0.01 0.03 0.01 0.00 0.00 0.99 0.00
-6.6: 0.91 0.00 0.01 0.00 0.00 0.00 0.76 0.00
-6.4: 1.35 0.01 0.03 0.02 0.00 0.00 1.09 0.00
-6.2: 1.51 0.02 0.04 0.03 0.00 0.00 1.23 0.00
-6.0: 1.20 0.05 0.09 0.09 0.00 0.00 0.83 0.00
-5.8: 0.79 0.08 0.13 0.16 0.00 0.00 0.31 0.00
-5.6: 0.09 0.01 0.02 0.02 0.00 0.00 0.03 0.00
-3.2: 0.08 0.00 0.04 0.00 0.01 0.00 0.00 0.00
-3.0: 0.50 0.01 0.26 0.00 0.09 0.00 0.01 0.00
-2.8: 1.41 0.03 0.72 0.00 0.25 0.00 0.05 0.01
-2.6: 1.49 0.04 0.76 0.00 0.27 0.00 0.08 0.01
-2.4: 0.28 0.01 0.14 0.00 0.05 0.00 0.02 0.00
-1.2: 0.11 0.00 0.07 0.00 0.00 0.00 0.00 0.00
-1.0: 1.05 0.00 0.65 0.00 0.00 0.04 0.02 0.01
-0.8: 1.92 0.00 1.22 0.00 0.00 0.08 0.05 0.01
-0.6: 1.77 0.00 1.17 0.00 0.00 0.07 0.05 0.01
-0.4: 2.68 0.00 1.82 0.00 0.00 0.07 0.07 0.02
-0.2: 1.97 0.00 1.37 0.00 0.00 0.02 0.05 0.01
0.0: 0.48 0.00 0.33 0.00 0.00 0.00 0.01 0.00
0.2: 0.01 0.00 0.01 0.00 0.00 0.00 0.00 0.00
3.6: 0.01 0.00 0.00 0.00 0.00 0.00 0.00 0.00
3.8: 0.03 0.00 0.01 0.00 0.00 0.00 0.00 0.00
4.0: 0.05 0.00 0.01 0.01 0.00 0.00 0.00 0.00
4.2: 0.11 0.01 0.03 0.01 0.00 0.00 0.00 0.00
4.4: 0.21 0.01 0.07 0.03 0.00 0.00 0.01 0.01
4.6: 0.57 0.03 0.20 0.08 0.00 0.00 0.02 0.02
4.8: 0.27 0.01 0.10 0.04 0.00 0.00 0.01 0.01
5.0: 0.01 0.00 0.00 0.00 0.00 0.00 0.00 0.00
5.4: 0.02 0.00 0.00 0.00 0.00 0.00 0.00 0.00
5.6: 0.09 0.00 0.01 0.00 0.00 0.00 0.00 0.02
5.8: 0.38 0.00 0.03 0.00 0.01 0.01 0.00 0.10
6.0: 0.55 0.01 0.05 0.00 0.01 0.01 0.01 0.13

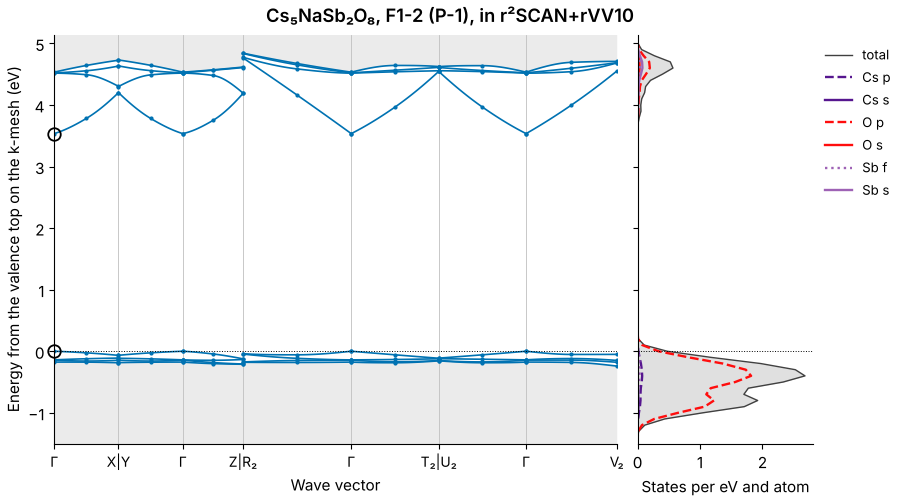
Bands and density of states of F1-2, in its cell of 32 atoms. The gap is 3.53 eV and direct. The valence top lies at Γ with most weight on O p, and the conduction bottom at Γ with most on O p. Dots are calculated levels and lines join them in order of energy; only 8 bands round the valence top were kept, and any others lie in the grey areas. Rings mark the band edges.

F1-3, one ordering of polymorph F1, has 32 atoms in the cell that was calculated.
Its relaxation, from the learned potential's structure, with the volume in Å³/atom, the pressure in GPa, the largest force in eV/Å and the energy in meV/atom above the last step's:
22.279 +0.75 0.359 +1.12
22.728 +0.09 0.355 +1.73
22.343 +0.06 0.035 0.00
Relaxed:
P-1; a 8.753, b 8.765, c 9.321, α 91.1, β 90.4, γ 90.2
Cs 2i 0.509 0.999 0.750
Cs 2i 0.700 0.701 0.488
Cs 2i 0.299 0.702 0.995
Cs 2i 0.003 0.496 0.250
Cs 2i 0.993 0.997 0.749
Na 2i 0.514 0.506 0.752
Sb 2i 0.757 0.243 0.501
Sb 2i 0.242 0.242 0.001
O 2i 0.325 0.678 0.327
O 2i 0.654 0.653 0.145
O 2i 0.314 0.313 0.182
O 2i 0.663 0.339 0.344
O 2i 0.725 0.970 0.016
O 2i 0.275 0.970 0.510
O 2i 0.970 0.725 0.012
O 2i 0.029 0.725 0.502
Cs has 5 to 9 O at 2.89–3.88 Å (uncounted ones from 3.58); Na has 4 O at 2.25–2.27 Å; Sb has 4 O at 1.89 Å.
By those neighbours, the Cs polyhedra share corners, edges and faces with one another and form a three-dimensional network; no two Na share an anion; no two Sb share an anion. All the bonds between cations and anions together form a three-dimensional network.

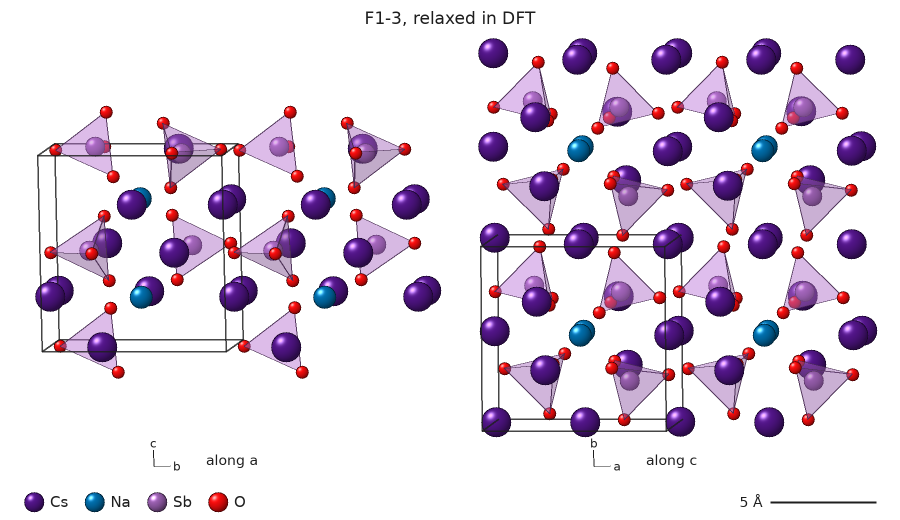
F1-3, relaxed in DFT, seen along a (left) and along c (right), with its conventional cell outlined. Polyhedra are drawn round Sb, and the bonds of Cs and Na are left out.

Volume 22.34 Å³/atom. Energy +0.1 meV/atom above DFT's lowest, where the learned potential had 0.0 above its own lowest of these.
On the final k-mesh, 3×3×3, the largest force is 0.034 eV/Å.
The gap is 3.54 eV, and direct to within 0.005 eV.
The valence top lies at Γ, and is 91% O p and 6% Cs p. Its inverse masses along x, y and z are 0.22, 0.23 and 0.44 per electron mass.
The conduction bottom lies at Γ, and is 33% O p, 27% Cs s, 16% Sb s, 13% O s and 8% Sb f. Its inverse masses along x, y and z are 2.24, 2.24 and 2.16 per electron mass.
The relaxation and the bands in r²SCAN+rVV10 took 26.7 CPU core-hours.
In our DFT code, on that code's own k-mesh, r²SCAN without rVV10 gives a gap of 3.60 eV and the hybrid with 34.3% exact exchange 6.57 eV. That share is 1/ε∞, with ε∞ = 2.92 from r²SCAN's linear response for F1-4. Adding the shift gives 6.50 eV.
The bands nearest the valence top, in eV from it:
Γ: -0.18 -0.14 -0.14 0.00 3.54 4.52 4.54 4.54
X: -0.19 -0.15 -0.11 -0.07 4.21 4.31 4.64 4.73
Y: -0.18 -0.14 -0.12 -0.07 4.21 4.30 4.65 4.74
Z: -0.22 -0.21 -0.13 -0.13 4.20 4.20 4.62 4.62
R_2: -0.18 -0.17 -0.05 -0.05 4.78 4.78 4.85 4.85
T_2: -0.16 -0.15 -0.13 -0.12 4.56 4.56 4.62 4.63
U_2: -0.15 -0.15 -0.12 -0.11 4.56 4.57 4.62 4.63
V_2: -0.24 -0.18 -0.15 -0.06 4.56 4.69 4.70 4.71
0.5 of the way from Γ to X: -0.18 -0.16 -0.12 -0.03 3.79 4.50 4.56 4.65
0.5 of the way from Y to Γ: -0.18 -0.16 -0.12 -0.03 3.79 4.50 4.57 4.66
0.5 of the way from Γ to Z: -0.20 -0.19 -0.15 -0.04 3.75 4.49 4.57 4.58
0.5 of the way from R_2 to Γ: -0.18 -0.15 -0.12 -0.06 4.17 4.60 4.66 4.68
0.5 of the way from Γ to T_2: -0.19 -0.17 -0.14 -0.06 3.97 4.55 4.58 4.65
0.5 of the way from U_2 to Γ: -0.19 -0.17 -0.13 -0.06 3.97 4.56 4.57 4.65
0.5 of the way from Γ to V_2: -0.18 -0.15 -0.12 -0.05 4.00 4.55 4.61 4.70
The density of states per eV and atom, smeared by 0.1 eV, against the energy in eV from the valence top. An orbital's share counts only what lies in the atoms' spheres. Energies with no states are left out. Columns: total, O s, O p, Sb s, Sb p, Sb d, Cs p, Cs d.
-7.6: 0.01 0.00 0.00 0.00 0.00 0.00 0.01 0.00
-7.4: 0.50 0.01 0.02 0.02 0.00 0.00 0.34 0.00
-7.2: 1.44 0.01 0.06 0.04 0.00 0.00 1.03 0.00
-7.0: 1.61 0.01 0.05 0.03 0.00 0.00 1.23 0.00
-6.8: 1.22 0.01 0.03 0.01 0.00 0.00 0.98 0.00
-6.6: 0.92 0.00 0.01 0.00 0.00 0.00 0.77 0.00
-6.4: 1.36 0.01 0.03 0.02 0.00 0.00 1.11 0.00
-6.2: 1.50 0.02 0.04 0.03 0.00 0.00 1.23 0.00
-6.0: 1.19 0.04 0.08 0.09 0.00 0.00 0.82 0.00
-5.8: 0.79 0.08 0.13 0.16 0.00 0.00 0.30 0.00
-5.6: 0.09 0.01 0.02 0.02 0.00 0.00 0.03 0.00
-3.2: 0.08 0.00 0.04 0.00 0.01 0.00 0.00 0.00
-3.0: 0.51 0.01 0.26 0.00 0.09 0.00 0.01 0.00
-2.8: 1.42 0.03 0.73 0.00 0.26 0.00 0.05 0.01
-2.6: 1.48 0.04 0.76 0.00 0.27 0.00 0.08 0.01
-2.4: 0.27 0.01 0.14 0.00 0.05 0.00 0.02 0.00
-1.2: 0.12 0.00 0.07 0.00 0.00 0.00 0.00 0.00
-1.0: 1.06 0.00 0.66 0.00 0.00 0.04 0.02 0.01
-0.8: 1.92 0.00 1.22 0.00 0.00 0.08 0.05 0.01
-0.6: 1.78 0.00 1.17 0.00 0.00 0.07 0.05 0.01
-0.4: 2.67 0.00 1.81 0.00 0.00 0.07 0.07 0.02
-0.2: 1.97 0.00 1.36 0.00 0.00 0.02 0.05 0.01
0.0: 0.47 0.00 0.33 0.00 0.00 0.00 0.01 0.00
0.2: 0.01 0.00 0.01 0.00 0.00 0.00 0.00 0.00
3.6: 0.01 0.00 0.00 0.00 0.00 0.00 0.00 0.00
3.8: 0.03 0.00 0.01 0.00 0.00 0.00 0.00 0.00
4.0: 0.05 0.00 0.01 0.01 0.00 0.00 0.00 0.00
4.2: 0.11 0.01 0.03 0.01 0.00 0.00 0.00 0.00
4.4: 0.19 0.01 0.06 0.02 0.00 0.00 0.01 0.01
4.6: 0.56 0.03 0.19 0.08 0.00 0.00 0.02 0.02
4.8: 0.30 0.02 0.11 0.04 0.00 0.00 0.01 0.01
5.0: 0.01 0.00 0.00 0.00 0.00 0.00 0.00 0.00
5.4: 0.02 0.00 0.00 0.00 0.00 0.00 0.00 0.00
5.6: 0.10 0.00 0.01 0.00 0.00 0.00 0.00 0.02
5.8: 0.38 0.00 0.03 0.00 0.01 0.01 0.00 0.10
6.0: 0.56 0.01 0.05 0.00 0.01 0.01 0.01 0.13

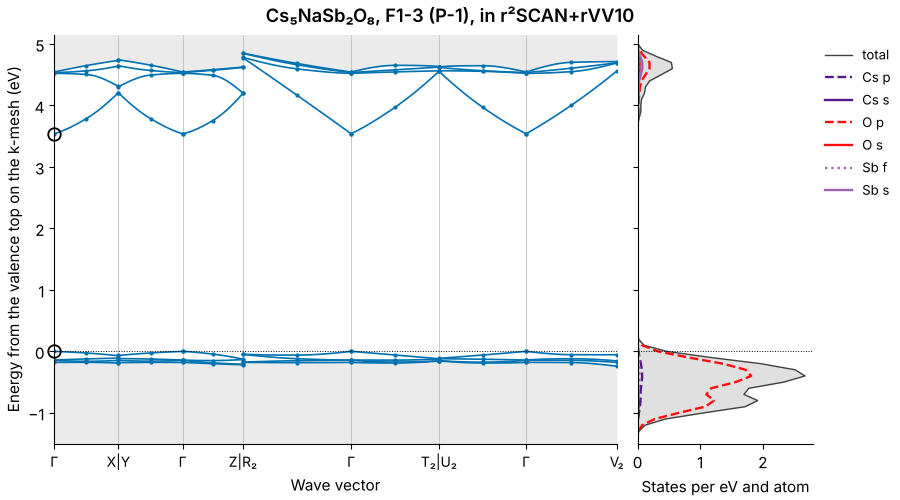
Bands and density of states of F1-3, in its cell of 32 atoms. The gap is 3.54 eV and direct. The valence top lies at Γ with most weight on O p, and the conduction bottom at Γ with most on O p. Dots are calculated levels and lines join them in order of energy; only 8 bands round the valence top were kept, and any others lie in the grey areas. Rings mark the band edges.

F1-4, one ordering of polymorph F1, has 32 atoms in the cell that was calculated.
Its relaxation, from the learned potential's structure, with the volume in Å³/atom, the pressure in GPa, the largest force in eV/Å and the energy in meV/atom above the last step's:
22.281 +0.81 0.483 +1.37
22.730 +0.14 0.477 +1.99
22.347 +0.06 0.046 +0.06
22.337 0.00 0.020 0.00
Relaxed:
P-1; a 8.741, b 8.757, c 9.340, α 91.0, β 90.2, γ 90.1
Cs 2i 0.509 0.999 0.250
Cs 2i 0.301 0.299 0.010
Cs 2i 0.300 0.702 0.493
Cs 2i 0.998 0.502 0.250
Cs 2i 0.007 0.001 0.751
Na 2i 0.487 0.497 0.749
Sb 2i 0.242 0.242 0.501
Sb 2i 0.242 0.757 0.000
O 2i 0.663 0.341 0.845
O 2i 0.658 0.655 0.648
O 2i 0.677 0.321 0.174
O 2i 0.275 0.970 0.011
O 2i 0.683 0.685 0.321
O 2i 0.275 0.030 0.486
O 2i 0.029 0.725 0.003
O 2i 0.029 0.274 0.491
Cs has 5 to 9 O at 2.88–3.92 Å (uncounted ones from 3.47); Na has 4 O at 2.25–2.26 Å; Sb has 4 O at 1.89 Å.
By those neighbours, the Cs polyhedra share corners, edges and faces with one another and form a three-dimensional network; no two Na share an anion; no two Sb share an anion. All the bonds between cations and anions together form a three-dimensional network.

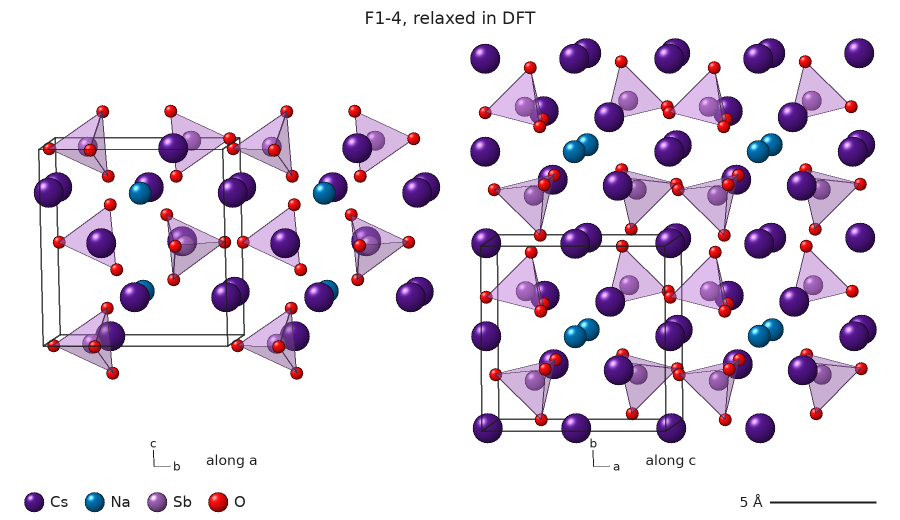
F1-4, relaxed in DFT, seen along a (left) and along c (right), with its conventional cell outlined. Polyhedra are drawn round Sb, and the bonds of Cs and Na are left out.

Volume 22.34 Å³/atom. Energy 0.0 meV/atom above DFT's lowest, where the learned potential had 0.0 above its own lowest of these.
On the final k-mesh, 3×3×3, the largest force is 0.021 eV/Å.
The gap is 3.54 eV, and direct.
The valence top lies at Γ, and is 91% O p and 6% Cs p. Its inverse masses along x, y and z are 0.22, 0.23 and 0.44 per electron mass.
The conduction bottom lies at Γ, and is 33% O p, 27% Cs s, 16% Sb s, 13% O s and 8% Sb f. Its inverse masses along x, y and z are 2.24, 2.24 and 2.15 per electron mass.
The relaxation and the bands in r²SCAN+rVV10 took 35.12 CPU core-hours.
In our DFT code, on that code's own k-mesh, r²SCAN without rVV10 gives a gap of 3.60 eV and the hybrid with 34.3% exact exchange 6.57 eV. That share is 1/ε∞, with ε∞ = 2.92 from r²SCAN's linear response for this state. Adding the shift gives 6.50 eV.
The bands nearest the valence top, in eV from it:
Γ: -0.18 -0.15 -0.14 0.00 3.54 4.51 4.53 4.53
X: -0.19 -0.15 -0.11 -0.07 4.20 4.31 4.63 4.72
Y: -0.18 -0.14 -0.12 -0.07 4.20 4.30 4.64 4.74
Z: -0.21 -0.21 -0.13 -0.13 4.19 4.19 4.61 4.61
R_2: -0.18 -0.18 -0.04 -0.04 4.77 4.77 4.84 4.84
T_2: -0.15 -0.15 -0.12 -0.12 4.55 4.55 4.62 4.62
U_2: -0.15 -0.15 -0.12 -0.11 4.55 4.55 4.61 4.62
V_2: -0.24 -0.18 -0.15 -0.05 4.55 4.68 4.69 4.71
0.5 of the way from Γ to X: -0.18 -0.16 -0.12 -0.03 3.78 4.50 4.55 4.64
0.5 of the way from Y to Γ: -0.18 -0.16 -0.13 -0.03 3.78 4.49 4.56 4.65
0.5 of the way from Γ to Z: -0.20 -0.19 -0.15 -0.04 3.75 4.48 4.56 4.57
0.5 of the way from R_2 to Γ: -0.18 -0.16 -0.12 -0.06 4.16 4.59 4.65 4.68
0.5 of the way from Γ to T_2: -0.19 -0.17 -0.15 -0.06 3.97 4.54 4.57 4.64
0.5 of the way from U_2 to Γ: -0.19 -0.17 -0.13 -0.06 3.97 4.55 4.55 4.64
0.5 of the way from Γ to V_2: -0.18 -0.15 -0.12 -0.05 4.00 4.54 4.60 4.69
The density of states per eV and atom, smeared by 0.1 eV, against the energy in eV from the valence top. An orbital's share counts only what lies in the atoms' spheres. Energies with no states are left out. Columns: total, O s, O p, Sb s, Sb p, Sb d, Cs p, Cs d.
-7.6: 0.01 0.00 0.00 0.00 0.00 0.00 0.01 0.00
-7.4: 0.48 0.01 0.02 0.02 0.00 0.00 0.33 0.00
-7.2: 1.44 0.01 0.06 0.04 0.00 0.00 1.03 0.00
-7.0: 1.62 0.01 0.05 0.03 0.00 0.00 1.23 0.00
-6.8: 1.23 0.01 0.03 0.01 0.00 0.00 0.99 0.00
-6.6: 0.90 0.00 0.01 0.00 0.00 0.00 0.75 0.00
-6.4: 1.35 0.01 0.03 0.02 0.00 0.00 1.09 0.00
-6.2: 1.51 0.02 0.04 0.03 0.00 0.00 1.23 0.00
-6.0: 1.21 0.05 0.09 0.09 0.00 0.00 0.83 0.00
-5.8: 0.79 0.08 0.13 0.16 0.00 0.00 0.30 0.00
-5.6: 0.09 0.01 0.02 0.02 0.00 0.00 0.03 0.00
-3.2: 0.08 0.00 0.04 0.00 0.01 0.00 0.00 0.00
-3.0: 0.50 0.01 0.26 0.00 0.09 0.00 0.01 0.00
-2.8: 1.40 0.03 0.72 0.00 0.25 0.00 0.05 0.01
-2.6: 1.49 0.04 0.76 0.00 0.27 0.00 0.08 0.01
-2.4: 0.28 0.01 0.15 0.00 0.05 0.00 0.02 0.00
-1.2: 0.11 0.00 0.07 0.00 0.00 0.00 0.00 0.00
-1.0: 1.05 0.00 0.65 0.00 0.00 0.04 0.02 0.01
-0.8: 1.92 0.00 1.22 0.00 0.00 0.08 0.05 0.01
-0.6: 1.77 0.00 1.17 0.00 0.00 0.07 0.05 0.01
-0.4: 2.69 0.00 1.82 0.00 0.00 0.07 0.07 0.02
-0.2: 1.97 0.00 1.36 0.00 0.00 0.02 0.05 0.01
0.0: 0.47 0.00 0.33 0.00 0.00 0.00 0.01 0.00
0.2: 0.01 0.00 0.01 0.00 0.00 0.00 0.00 0.00
3.6: 0.01 0.00 0.00 0.00 0.00 0.00 0.00 0.00
3.8: 0.03 0.00 0.01 0.00 0.00 0.00 0.00 0.00
4.0: 0.05 0.00 0.01 0.01 0.00 0.00 0.00 0.00
4.2: 0.11 0.01 0.03 0.01 0.00 0.00 0.00 0.00
4.4: 0.21 0.01 0.07 0.03 0.00 0.00 0.01 0.01
4.6: 0.57 0.03 0.20 0.08 0.00 0.00 0.02 0.02
4.8: 0.27 0.01 0.10 0.04 0.00 0.00 0.01 0.01
5.0: 0.01 0.00 0.00 0.00 0.00 0.00 0.00 0.00
5.4: 0.02 0.00 0.00 0.00 0.00 0.00 0.00 0.00
5.6: 0.09 0.00 0.01 0.00 0.00 0.00 0.00 0.02
5.8: 0.38 0.00 0.03 0.00 0.01 0.01 0.00 0.09
6.0: 0.55 0.01 0.05 0.00 0.01 0.01 0.01 0.13

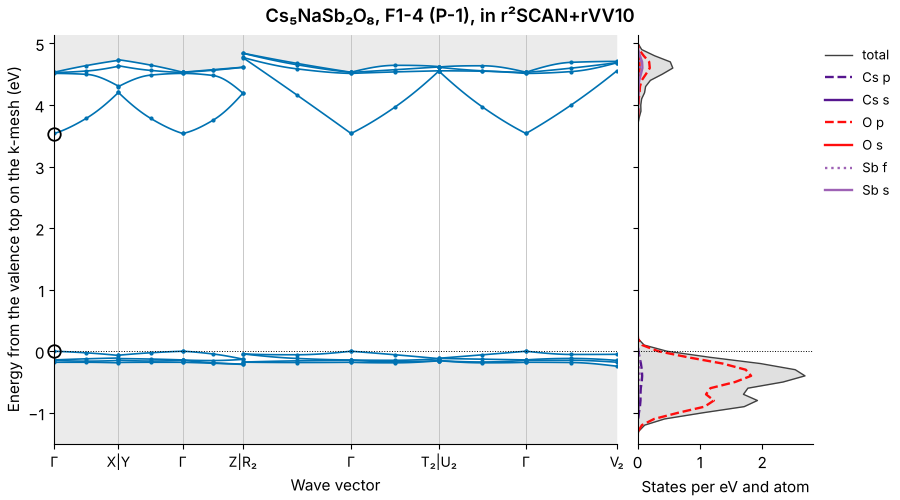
Bands and density of states of F1-4, in its cell of 32 atoms. The gap is 3.54 eV and direct. The valence top lies at Γ with most weight on O p, and the conduction bottom at Γ with most on O p. Dots are calculated levels and lines join them in order of energy; only 8 bands round the valence top were kept, and any others lie in the grey areas. Rings mark the band edges.

F1-5, one ordering of polymorph F1, has 32 atoms in the cell that was calculated.
Its relaxation, from the learned potential's structure, with the volume in Å³/atom, the pressure in GPa, the largest force in eV/Å and the energy in meV/atom above the last step's:
22.279 +0.76 0.362 +1.13
22.727 +0.09 0.359 +1.73
22.346 +0.06 0.033 0.00
Relaxed:
P-1; a 8.754, b 8.764, c 9.323, α 91.0, β 90.5, γ 90.2
Cs 2i 0.491 0.501 0.250
Cs 2i 0.300 0.799 0.513
Cs 2i 0.702 0.798 0.005
Cs 2i 0.997 0.004 0.750
Cs 2i 0.007 0.503 0.251
Na 2i 0.487 0.994 0.248
Sb 2i 0.243 0.257 0.500
Sb 2i 0.758 0.258 0.999
O 2i 0.030 0.775 0.987
O 2i 0.971 0.775 0.499
O 2i 0.313 0.813 0.182
O 2i 0.665 0.838 0.342
O 2i 0.654 0.153 0.144
O 2i 0.326 0.177 0.328
O 2i 0.725 0.530 0.491
O 2i 0.275 0.530 0.984
Cs has 5 to 9 O at 2.89–3.87 Å (uncounted ones from 3.59); Na has 4 O at 2.25–2.27 Å; Sb has 4 O at 1.89 Å.
By those neighbours, the Cs polyhedra share corners, edges and faces with one another and form a three-dimensional network; no two Na share an anion; no two Sb share an anion. All the bonds between cations and anions together form a three-dimensional network.

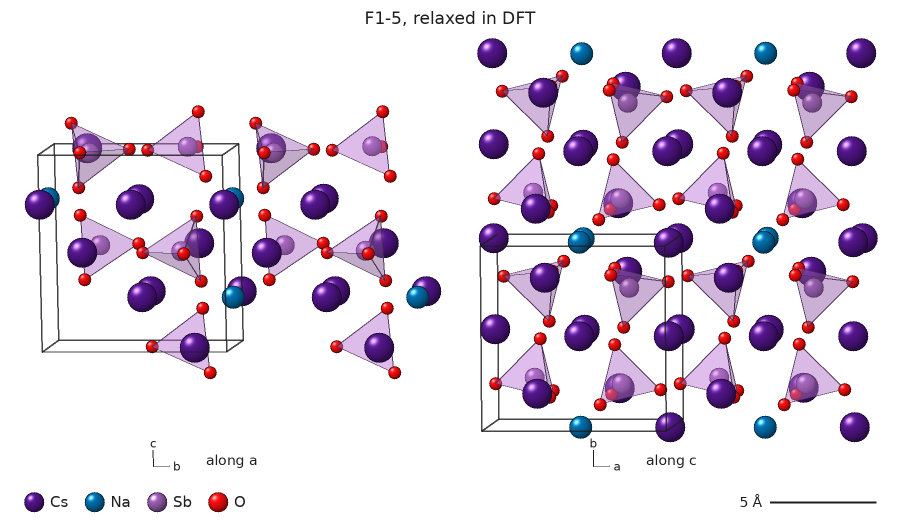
F1-5, relaxed in DFT, seen along a (left) and along c (right), with its conventional cell outlined. Polyhedra are drawn round Sb, and the bonds of Cs and Na are left out.

Volume 22.35 Å³/atom. Energy 0.0 meV/atom above DFT's lowest, where the learned potential had 0.0 above its own lowest of these.
On the final k-mesh, 3×3×3, the largest force is 0.032 eV/Å.
The gap is 3.54 eV, and direct.
The valence top lies at Γ, and is 91% O p and 6% Cs p. Its inverse masses along x, y and z are 0.22, 0.23 and 0.43 per electron mass.
The conduction bottom lies at Γ, and is 33% O p, 27% Cs s, 16% Sb s, 13% O s and 8% Sb f. Its inverse masses along x, y and z are 2.24, 2.25 and 2.16 per electron mass.
The relaxation and the bands in r²SCAN+rVV10 took 35.6 CPU core-hours.
In our DFT code, on that code's own k-mesh, r²SCAN without rVV10 gives a gap of 3.60 eV and the hybrid with 34.3% exact exchange 6.57 eV. That share is 1/ε∞, with ε∞ = 2.92 from r²SCAN's linear response for F1-4. Adding the shift gives 6.50 eV.
The bands nearest the valence top, in eV from it:
Γ: -0.18 -0.14 -0.14 0.00 3.54 4.52 4.54 4.54
X: -0.19 -0.15 -0.11 -0.07 4.21 4.31 4.64 4.74
Y: -0.18 -0.14 -0.12 -0.07 4.21 4.30 4.65 4.74
Z: -0.22 -0.21 -0.13 -0.13 4.20 4.20 4.62 4.63
R_2: -0.18 -0.17 -0.05 -0.04 4.78 4.79 4.85 4.85
T_2: -0.16 -0.15 -0.12 -0.12 4.56 4.56 4.62 4.63
U_2: -0.15 -0.15 -0.12 -0.11 4.56 4.57 4.62 4.63
V_2: -0.24 -0.18 -0.15 -0.06 4.56 4.69 4.70 4.71
0.5 of the way from Γ to X: -0.18 -0.16 -0.12 -0.03 3.79 4.50 4.57 4.65
0.5 of the way from Y to Γ: -0.18 -0.16 -0.12 -0.03 3.79 4.50 4.57 4.66
0.5 of the way from Γ to Z: -0.20 -0.19 -0.15 -0.04 3.75 4.49 4.57 4.58
0.5 of the way from R_2 to Γ: -0.18 -0.15 -0.12 -0.06 4.17 4.60 4.66 4.68
0.5 of the way from Γ to T_2: -0.19 -0.17 -0.14 -0.06 3.97 4.55 4.58 4.65
0.5 of the way from U_2 to Γ: -0.19 -0.17 -0.13 -0.06 3.97 4.56 4.57 4.65
0.5 of the way from Γ to V_2: -0.18 -0.14 -0.12 -0.05 4.00 4.55 4.61 4.70
The density of states per eV and atom, smeared by 0.1 eV, against the energy in eV from the valence top. An orbital's share counts only what lies in the atoms' spheres. Energies with no states are left out. Columns: total, O s, O p, Sb s, Sb p, Sb d, Cs p, Cs d.
-7.6: 0.01 0.00 0.00 0.00 0.00 0.00 0.01 0.00
-7.4: 0.49 0.01 0.02 0.02 0.00 0.00 0.34 0.00
-7.2: 1.44 0.01 0.06 0.04 0.00 0.00 1.03 0.00
-7.0: 1.61 0.01 0.05 0.03 0.00 0.00 1.23 0.00
-6.8: 1.22 0.01 0.03 0.01 0.00 0.00 0.98 0.00
-6.6: 0.92 0.00 0.01 0.00 0.00 0.00 0.77 0.00
-6.4: 1.36 0.01 0.03 0.02 0.00 0.00 1.11 0.00
-6.2: 1.50 0.02 0.04 0.03 0.00 0.00 1.23 0.00
-6.0: 1.19 0.04 0.08 0.09 0.00 0.00 0.82 0.00
-5.8: 0.79 0.08 0.13 0.16 0.00 0.00 0.30 0.00
-5.6: 0.09 0.01 0.02 0.02 0.00 0.00 0.03 0.00
-3.2: 0.08 0.00 0.04 0.00 0.01 0.00 0.00 0.00
-3.0: 0.51 0.01 0.26 0.00 0.09 0.00 0.01 0.00
-2.8: 1.42 0.03 0.73 0.00 0.25 0.00 0.05 0.01
-2.6: 1.48 0.04 0.76 0.00 0.27 0.00 0.08 0.01
-2.4: 0.27 0.01 0.14 0.00 0.05 0.00 0.02 0.00
-1.2: 0.12 0.00 0.07 0.00 0.00 0.00 0.00 0.00
-1.0: 1.06 0.00 0.66 0.00 0.00 0.04 0.02 0.01
-0.8: 1.92 0.00 1.22 0.00 0.00 0.08 0.05 0.01
-0.6: 1.78 0.00 1.17 0.00 0.00 0.07 0.05 0.01
-0.4: 2.67 0.00 1.81 0.00 0.00 0.07 0.07 0.02
-0.2: 1.97 0.00 1.36 0.00 0.00 0.02 0.05 0.01
0.0: 0.47 0.00 0.33 0.00 0.00 0.00 0.01 0.00
0.2: 0.01 0.00 0.01 0.00 0.00 0.00 0.00 0.00
3.6: 0.01 0.00 0.00 0.00 0.00 0.00 0.00 0.00
3.8: 0.03 0.00 0.01 0.00 0.00 0.00 0.00 0.00
4.0: 0.05 0.00 0.01 0.01 0.00 0.00 0.00 0.00
4.2: 0.11 0.01 0.03 0.01 0.00 0.00 0.00 0.00
4.4: 0.19 0.01 0.06 0.02 0.00 0.00 0.01 0.01
4.6: 0.55 0.03 0.19 0.08 0.00 0.00 0.02 0.02
4.8: 0.30 0.02 0.11 0.04 0.00 0.00 0.01 0.01
5.0: 0.01 0.00 0.00 0.00 0.00 0.00 0.00 0.00
5.4: 0.02 0.00 0.00 0.00 0.00 0.00 0.00 0.00
5.6: 0.10 0.00 0.01 0.00 0.00 0.00 0.00 0.02
5.8: 0.38 0.00 0.03 0.00 0.01 0.01 0.00 0.10
6.0: 0.56 0.01 0.05 0.00 0.01 0.01 0.01 0.13

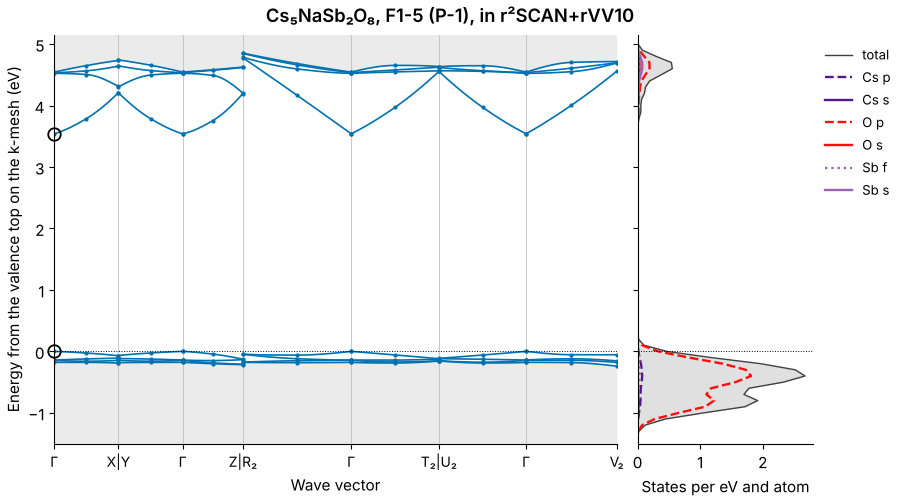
Bands and density of states of F1-5, in its cell of 32 atoms. The gap is 3.54 eV and direct. The valence top lies at Γ with most weight on O p, and the conduction bottom at Γ with most on O p. Dots are calculated levels and lines join them in order of energy; only 8 bands round the valence top were kept, and any others lie in the grey areas. Rings mark the band edges.

F1-6, an ordered state, assigned to no polymorph, has 32 atoms in the cell that was calculated.
Its relaxation, from the learned potential's structure, with the volume in Å³/atom, the pressure in GPa, the largest force in eV/Å and the energy in meV/atom above the last step's:
22.277 +0.82 0.379 +1.32
22.726 +0.17 0.375 +1.93
22.340 +0.08 0.038 0.00
Relaxed:
C2/m; a 12.349, b 12.423, c 9.322, α 90.0, β 91.2, γ 90.0
Cs 8j 0.253 0.755 0.750
Cs 4i 0.800 0.000 0.514
Cs 4g 0.500 0.702 0.000
Cs 4i 0.505 0.000 0.252
Na 4i 0.990 0.000 0.248
Sb 4i 0.742 0.000 0.001
Sb 4h 0.500 0.757 0.500
O 8j 0.377 0.152 0.495
O 8j 0.347 0.122 0.015
O 8j 0.498 0.669 0.665
O 4i 0.189 0.000 0.816
O 4i 0.848 0.000 0.858
Cs has 4 to 9 O at 2.89–3.84 Å (uncounted ones from 3.50); Na has 4 O at 2.25–2.27 Å; Sb has 4 O at 1.89 Å.
By those neighbours, the Cs polyhedra share corners, edges and faces with one another and form a three-dimensional network; no two Na share an anion; no two Sb share an anion. All the bonds between cations and anions together form a three-dimensional network.

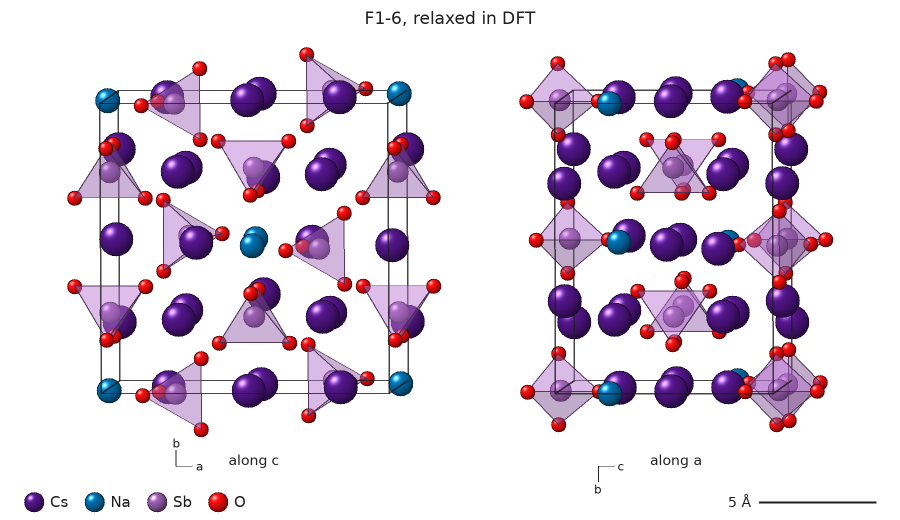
F1-6, relaxed in DFT, seen along c (left) and along a (right), with its conventional cell outlined. Polyhedra are drawn round Sb, and the bonds of Cs and Na are left out.

Volume 22.34 Å³/atom. Energy +0.1 meV/atom above DFT's lowest, where the learned potential had 0.0 above its own lowest of these.
On the final k-mesh, 3×3×3, the largest force is 0.037 eV/Å.
The gap is 3.54 eV, and direct to within 0.005 eV.
The valence top lies at Γ, and is 91% O p and 6% Cs p. Its inverse masses along x, y and z are 0.22, 0.23 and 0.44 per electron mass.
The conduction bottom lies at Γ, and is 33% O p, 27% Cs s, 16% Sb s, 13% O s and 8% Sb f. Its inverse masses along x, y and z are 2.25, 2.26 and 2.17 per electron mass.
The relaxation and the bands in r²SCAN+rVV10 took 58.37 CPU core-hours.
In our DFT code, on that code's own k-mesh, r²SCAN without rVV10 gives a gap of 3.60 eV and the hybrid with 34.3% exact exchange 6.57 eV. That share is 1/ε∞, with ε∞ = 2.92 from r²SCAN's linear response for F1-4. Adding the shift gives 6.50 eV.
The bands nearest the valence top, in eV from it:
Γ: -0.18 -0.14 -0.14 0.00 3.54 4.53 4.53 4.54
A: -0.21 -0.21 -0.14 -0.12 4.20 4.20 4.62 4.63
I_2: -0.18 -0.17 -0.05 -0.04 4.78 4.79 4.85 4.85
I: -0.18 -0.17 -0.05 -0.04 4.78 4.79 4.85 4.85
M_2: -0.18 -0.17 -0.05 -0.04 4.78 4.79 4.85 4.85
Y: -0.24 -0.18 -0.15 -0.05 4.56 4.69 4.70 4.71
L_2: -0.16 -0.15 -0.12 -0.11 4.55 4.57 4.62 4.63
V_2: -0.19 -0.14 -0.11 -0.07 4.21 4.31 4.64 4.74
0.5 of the way from Γ to A: -0.20 -0.18 -0.15 -0.04 3.75 4.49 4.57 4.58
0.5 of the way from A to I_2: -0.20 -0.17 -0.12 -0.09 4.47 4.48 4.68 4.72
0.5 of the way from I to M_2: -0.18 -0.17 -0.05 -0.04 4.78 4.79 4.85 4.85
0.5 of the way from M_2 to Γ: -0.18 -0.15 -0.12 -0.06 4.17 4.60 4.66 4.68
0.5 of the way from Γ to Y: -0.18 -0.14 -0.12 -0.05 4.00 4.55 4.61 4.70
0.5 of the way from L_2 to Γ: -0.19 -0.17 -0.13 -0.06 3.97 4.55 4.57 4.65
0.5 of the way from Γ to V_2: -0.18 -0.16 -0.12 -0.03 3.79 4.50 4.57 4.65
The density of states per eV and atom, smeared by 0.1 eV, against the energy in eV from the valence top. An orbital's share counts only what lies in the atoms' spheres. Energies with no states are left out. Columns: total, O s, O p, Sb s, Sb p, Sb d, Cs p, Cs d.
-7.6: 0.01 0.00 0.00 0.00 0.00 0.00 0.01 0.00
-7.4: 0.50 0.01 0.02 0.02 0.00 0.00 0.34 0.00
-7.2: 1.44 0.01 0.06 0.04 0.00 0.00 1.03 0.00
-7.0: 1.61 0.01 0.05 0.03 0.00 0.00 1.22 0.00
-6.8: 1.21 0.01 0.03 0.01 0.00 0.00 0.98 0.00
-6.6: 0.93 0.00 0.01 0.00 0.00 0.00 0.77 0.00
-6.4: 1.36 0.01 0.03 0.02 0.00 0.00 1.11 0.00
-6.2: 1.50 0.02 0.04 0.03 0.00 0.00 1.23 0.00
-6.0: 1.19 0.04 0.08 0.09 0.00 0.00 0.82 0.00
-5.8: 0.79 0.08 0.13 0.16 0.00 0.00 0.30 0.00
-5.6: 0.09 0.01 0.02 0.02 0.00 0.00 0.03 0.00
-3.2: 0.08 0.00 0.04 0.00 0.01 0.00 0.00 0.00
-3.0: 0.51 0.01 0.26 0.00 0.09 0.00 0.01 0.00
-2.8: 1.42 0.03 0.73 0.00 0.26 0.00 0.05 0.01
-2.6: 1.48 0.04 0.76 0.00 0.27 0.00 0.08 0.01
-2.4: 0.27 0.01 0.14 0.00 0.05 0.00 0.02 0.00
-1.2: 0.12 0.00 0.07 0.00 0.00 0.00 0.00 0.00
-1.0: 1.06 0.00 0.66 0.00 0.00 0.04 0.02 0.01
-0.8: 1.92 0.00 1.22 0.00 0.00 0.08 0.05 0.01
-0.6: 1.78 0.00 1.18 0.00 0.00 0.07 0.05 0.01
-0.4: 2.67 0.00 1.81 0.00 0.00 0.07 0.07 0.02
-0.2: 1.96 0.00 1.36 0.00 0.00 0.02 0.05 0.01
0.0: 0.47 0.00 0.33 0.00 0.00 0.00 0.01 0.00
0.2: 0.01 0.00 0.01 0.00 0.00 0.00 0.00 0.00
3.6: 0.01 0.00 0.00 0.00 0.00 0.00 0.00 0.00
3.8: 0.03 0.00 0.01 0.00 0.00 0.00 0.00 0.00
4.0: 0.05 0.00 0.01 0.01 0.00 0.00 0.00 0.00
4.2: 0.11 0.01 0.03 0.01 0.00 0.00 0.00 0.00
4.4: 0.19 0.01 0.06 0.02 0.00 0.00 0.01 0.01
4.6: 0.55 0.03 0.19 0.08 0.00 0.00 0.02 0.02
4.8: 0.30 0.02 0.11 0.04 0.00 0.00 0.01 0.01
5.0: 0.01 0.00 0.00 0.00 0.00 0.00 0.00 0.00
5.4: 0.02 0.00 0.00 0.00 0.00 0.00 0.00 0.00
5.6: 0.09 0.00 0.01 0.00 0.00 0.00 0.00 0.02
5.8: 0.38 0.00 0.03 0.00 0.01 0.01 0.00 0.10
6.0: 0.56 0.01 0.05 0.00 0.01 0.01 0.01 0.13

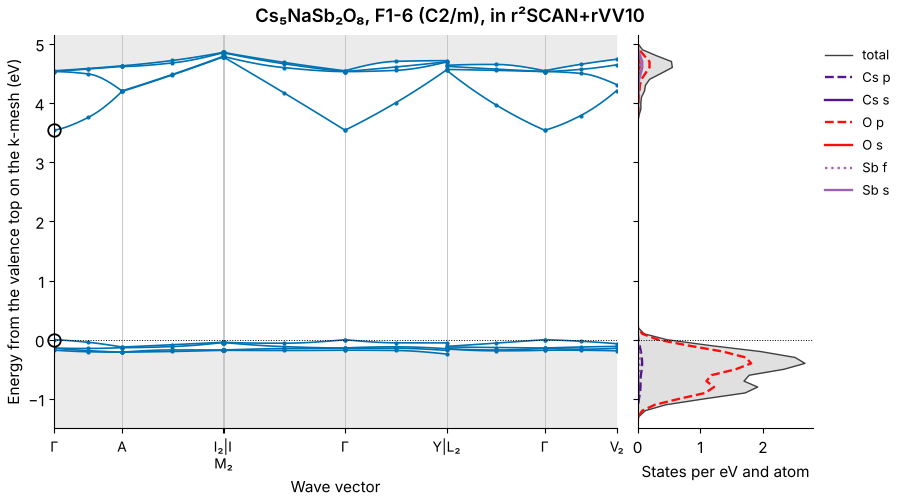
Bands and density of states of F1-6, in its cell of 32 atoms. The gap is 3.54 eV and direct. The valence top lies at Γ with most weight on O p, and the conduction bottom at Γ with most on O p. Dots are calculated levels and lines join them in order of energy; only 8 bands round the valence top were kept, and any others lie in the grey areas. Rings mark the band edges.

F1-7, an ordered state, assigned to no polymorph, has 32 atoms in the cell that was calculated.
Relaxed:
Cm; a 12.949, b 12.685, c 9.063, α 90.0, β 91.7, γ 90.0
Cs 4b 0.023 0.281 0.008
Cs 2a 0.474 0.500 0.199
Cs 4b 0.261 0.712 0.777
Cs 2a 0.726 0.500 0.523
Cs 2a 0.243 0.500 0.447
Cs 4b 0.008 0.244 0.499
Cs 2a 0.751 0.500 0.986
Na 2a 0.242 0.500 0.008
Na 2a 0.945 0.500 0.306
Sb 4b 0.758 0.729 0.263
Sb 2a 0.987 0.500 0.722
Sb 2a 0.502 0.500 0.747
O 4b 0.260 0.735 0.465
O 2a 0.467 0.500 0.543
O 2a 0.026 0.500 0.522
O 4b 0.877 0.352 0.225
O 4b 0.086 0.120 0.785
O 4b 0.905 0.380 0.754
O 4b 0.141 0.145 0.225
O 2a 0.384 0.500 0.864
O 4b 0.256 0.648 0.144
O 2a 0.106 0.500 0.849
Cs has 4 to 12 O at 2.84–3.89 Å (uncounted ones from 3.42); Na has 3 or 4 O at 2.19–2.28 Å; Sb has 4 O at 1.88–1.89 Å.
By those neighbours, the Cs polyhedra share corners, edges and faces with one another and form a three-dimensional network; no two Na share an anion; no two Sb share an anion. All the bonds between cations and anions together form a three-dimensional network.
Volume 23.25 Å³/atom. Energy +17.8 meV/atom above DFT's lowest, where the learned potential had +13.4 above its own lowest of these.
On the final k-mesh, 3×3×3, the largest force is 0.037 eV/Å.
The gap is 3.39 eV, and direct.
The valence top lies at Γ, and is 91% O p and 6% Cs p. Its inverse masses along x, y and z are 0.17, 0.41 and 0.29 per electron mass.
The conduction bottom lies at Γ, and is 31% O p, 26% Cs s, 16% Sb s, 14% O s and 7% Sb f. Its inverse masses along x, y and z are 2.16, 2.17 and 2.17 per electron mass.
The relaxation and the bands in r²SCAN+rVV10 took 33.9 CPU core-hours.
In our DFT code, on that code's own k-mesh, r²SCAN without rVV10 gives a gap of 3.48 eV and the hybrid with 34.3% exact exchange 6.41 eV. That share is 1/ε∞, with ε∞ = 2.92 from r²SCAN's linear response for F1-4. Adding the shift gives 6.32 eV.

F1-SQS, a special quasirandom structure of polymorph F1, has 32 atoms in the cell that was calculated.
Relaxed:
P1; a 8.666, b 8.791, c 9.947, α 89.3, β 87.8, γ 85.3
Cs 0.014 0.542 0.741
Cs 0.044 0.474 0.233
Cs 0.701 0.699 0.023
Cs 0.200 0.786 0.453
Cs 0.826 0.189 0.459
Cs 0.540 0.980 0.730
Cs 0.517 0.471 0.302
Cs 0.523 0.500 0.713
Cs 0.476 0.014 0.256
Cs 0.010 0.020 0.777
Na 0.290 0.210 0.955
Na 0.933 0.975 0.138
Sb 0.757 0.741 0.461
Sb 0.279 0.257 0.550
Sb 0.235 0.793 0.019
Sb 0.709 0.234 0.008
O 0.498 0.302 0.034
O 0.350 0.756 0.856
O 0.492 0.212 0.507
O 0.539 0.772 0.485
O 0.797 0.344 0.864
O 0.034 0.725 0.007
O 0.253 0.252 0.740
O 0.852 0.838 0.600
O 0.340 0.710 0.169
O 0.812 0.252 0.171
O 0.812 0.529 0.469
O 0.227 0.458 0.491
O 0.193 0.006 0.049
O 0.732 0.021 0.977
O 0.818 0.821 0.291
O 0.161 0.114 0.472
Cs has 4 to 8 O at 2.85–3.53 Å (uncounted ones from 3.44); Na has 3 or 5 O at 2.20–2.64 Å; Sb has 4 O at 1.88–1.91 Å.
By those neighbours, the Cs polyhedra share corners, edges and faces with one another and form a three-dimensional network; the Na polyhedra share corners with one another and form isolated groups; no two Sb share an anion. All the bonds between cations and anions together form a three-dimensional network.
Volume 23.58 Å³/atom. Energy +35.3 meV/atom above DFT's lowest, where the learned potential had +30.3 above its own lowest of these.
On the final k-mesh, 3×3×3, the largest force is 0.036 eV/Å.
The gap is 3.41 eV, and direct.
The valence top lies at Γ, and is 92% O p and 4% Cs p. Its inverse masses along x, y and z are 0.15, 0.19 and -0.01 per electron mass.
The conduction bottom lies at Γ, and is 32% O p, 28% Cs s, 15% Sb s, 14% O s and 8% Sb f. Its inverse masses along x, y and z are 2.12, 2.16 and 2.08 per electron mass.
The relaxation and the bands in r²SCAN+rVV10 took 36.3 CPU core-hours.
In our DFT code, on that code's own k-mesh, r²SCAN without rVV10 gives a gap of 3.49 eV and the hybrid with 34.3% exact exchange 6.41 eV. That share is 1/ε∞, with ε∞ = 2.92 from r²SCAN's linear response for F1-4. Adding the shift gives 6.33 eV.
